# Growing a film: the amorphous limit and substrates: Ce3Tl2Zn2O9, polymorph S1

The nominal charges in Ce3Tl2Zn2O9 are Ce +4, Tl +1, Zn +2 and O -2.

Five copies of S1, of 128 atoms each, were melted in the learned potential at 3200 K, which is superheated and no melting point, and held there for 8 ps. Each liquid was relaxed as it stood, and also cooled from 2400 to 640 K at 55 K/ps and then relaxed.

To melt it, the crystal was expanded and heated in steps. The slowest element's mean square displacement in each step, as the median of the five, and then in each held liquid over its second half:
```
1200 K  0.35 Å²
1600 K  0.40 Å²
2000 K  0.75 Å²
2500 K  1.14 Å²
3200 K  6.73 Å²
in the liquids: 18.9 8.9 14.7 14.7 14.3 Å²
```

Energies in meV/atom at 0 K. Strongest Bragg peak (S1 has 0.89; above 0.5 not counted as a glass). Share of the nominal anions bonded to another one.
```
melt  quench   E - E(S1)  V/V(S1)  Bragg peak  paired anions
   1  at once     +135.5     1.06        0.15           0.00
   2  at once     +168.1     1.08        0.16           0.00
   3  at once     +170.5     1.06        0.13           0.00
   4  at once     +182.1     1.10        0.12           0.00
   5  at once     +164.2     1.06        0.12           0.00
   1  cooled      +110.3     1.05        0.13           0.00
   2  cooled      +122.1     1.07        0.16           0.00
   3  cooled      +106.0     1.01        0.13           0.00
   4  cooled      +111.4     1.03        0.14           0.00
   5  cooled      +121.2     1.07        0.14           0.00
at once: 5 glasses, lowest +135.5, mean +164.1, standard deviation 17.3
cooled: 5 glasses, lowest +106.0, mean +114.2, standard deviation 7.1
```

The samples are small and were cooled in picoseconds, so a real amorphous film would lie lower, and the limit is an upper bound. The standard deviation is between melts, and leaves out the error of the potential. Only lattices were compared, with nothing calculated of the interface or of reactions at it. Matches in large cells often arise by chance.

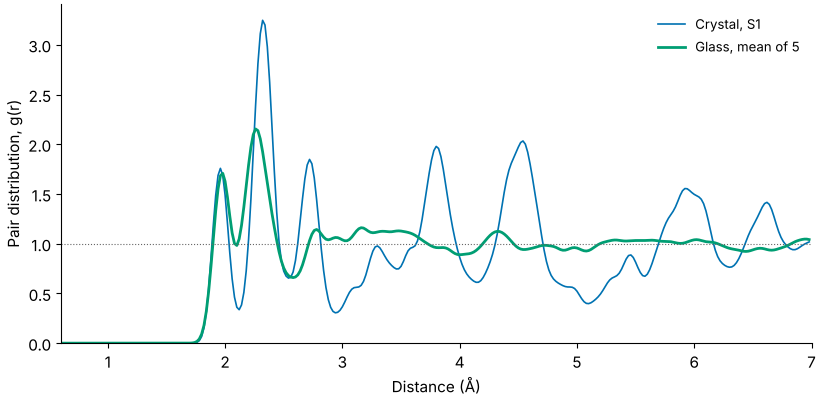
The pair distribution of all atoms in S1 and in the cooled glasses, broadened by 0.05 Å.

Each close polymorph's matches follow. Planes are indexed in the conventional cell on the first line, and a positive strain stretches the film.

```
S1: P1, a b c 7.734 7.794 16.420, angles 83.1 80.8 89.9, from DFT, at this ordering's positions with shared sites taken as one
substrate  face        film plane  cells, film:substrate  area (Å²)  film's strains (%)
NdGaO3     (1 0 1)     (0 0 1)                       1:1       59.6  -0.29 -0.82
GaP        (0 0 1)     (0 0 1)                       1:4       59.2  -0.53 -1.31
Si         (0 0 1)     (0 0 1)                       1:4       59.1  -0.62 -1.40
CaF2       (0 0 1)     (0 0 1)                       1:4       58.6  -1.02 -1.79
LaAlO3     (0 1 -1 2)  (0 0 1)                       1:2       57.2  -2.23 -2.98
SrTiO3     (0 0 1)     (0 0 1)                       1:4       60.7  +0.78 -0.00
substrates that match: 10 of 29, the first 6 shown
```

```
S33: P1, a b c 7.676 7.811 16.023, angles 95.8 96.6 90.0, from DFT
substrate  face        film plane  cells, film:substrate  area (Å²)  film's strains (%)
NdGaO3     (1 0 1)     (0 0 1)                       1:1       59.6  +0.46 -1.02
GaP        (0 0 1)     (0 0 1)                       1:4       59.2  +0.21 -1.52
Si         (0 0 1)     (0 0 1)                       1:4       59.1  +0.13 -1.60
CaF2       (0 0 1)     (0 0 1)                       1:4       58.6  -0.27 -2.00
SrTiO3     (0 0 1)     (0 0 1)                       1:4       60.7  +1.54 -0.21
NaCl       (0 0 1)     (0 0 1)                       1:4       61.6  +2.28 +0.51
substrates that match: 7 of 29, the first 6 shown
```

```
S40: P1, a b c 7.728 7.752 16.096, angles 83.1 82.6 89.9, from DFT
substrate  face        film plane  cells, film:substrate  area (Å²)  film's strains (%)
NdGaO3     (1 0 1)     (0 0 1)                       1:1       59.6  -0.17 -0.32
GaP        (0 0 1)     (0 0 1)                       1:4       59.2  -0.45 -0.79
Si         (0 0 1)     (0 0 1)                       1:4       59.1  -0.53 -0.87
CaF2       (0 0 1)     (0 0 1)                       1:4       58.6  -0.93 -1.27
LaAlO3     (0 1 -1 2)  (0 0 1)                       1:2       57.2  -2.15 -2.46
SrTiO3     (0 0 1)     (0 0 1)                       1:4       60.7  +0.87 +0.53
substrates that match: 10 of 29, the first 6 shown
```

```
S27: P1, a b c 7.707 7.780 16.554, angles 83.5 79.7 89.9, from DFT
substrate  face        film plane  cells, film:substrate  area (Å²)  film's strains (%)
NdGaO3     (1 0 1)     (0 0 1)                       1:1       59.6  +0.06 -0.64
GaP        (0 0 1)     (0 0 1)                       1:4       59.2  -0.19 -1.14
Si         (0 0 1)     (0 0 1)                       1:4       59.1  -0.27 -1.22
CaF2       (0 0 1)     (0 0 1)                       1:4       58.6  -0.67 -1.62
LaAlO3     (0 1 -1 2)  (0 0 1)                       1:2       57.2  -1.89 -2.81
SrTiO3     (0 0 1)     (0 0 1)                       1:4       60.7  +1.14 +0.17
substrates that match: 9 of 29, the first 6 shown
```

```
S22: P1, a b c 7.706 7.791 16.798, angles 77.1 84.3 89.8, from DFT
substrate  face        film plane  cells, film:substrate  area (Å²)  film's strains (%)
NdGaO3     (1 0 1)     (0 0 1)                       1:1       59.6  +0.10 -0.80
GaP        (0 0 1)     (0 0 1)                       1:4       59.2  -0.15 -1.30
Si         (0 0 1)     (0 0 1)                       1:4       59.1  -0.23 -1.38
CaF2       (0 0 1)     (0 0 1)                       1:4       58.6  -0.63 -1.77
LaAlO3     (0 1 -1 2)  (0 0 1)                       1:2       57.2  -1.86 -2.95
SrTiO3     (0 0 1)     (0 0 1)                       1:4       60.7  +1.18 +0.01
substrates that match: 8 of 29, the first 6 shown
```

```
S84: P1, a b c 7.718 7.745 16.069, angles 83.4 83.2 89.8, from DFT
substrate  face        film plane  cells, film:substrate  area (Å²)  film's strains (%)
NdGaO3     (1 0 1)     (0 0 1)                       1:1       59.6  +0.02 -0.29
GaP        (0 0 1)     (0 0 1)                       1:4       59.2  -0.29 -0.74
Si         (0 0 1)     (0 0 1)                       1:4       59.1  -0.37 -0.82
CaF2       (0 0 1)     (0 0 1)                       1:4       58.6  -0.77 -1.22
LaAlO3     (0 1 -1 2)  (0 0 1)                       1:2       57.2  -2.02 -2.38
SrTiO3     (0 0 1)     (0 0 1)                       1:4       60.7  +1.04 +0.58
substrates that match: 9 of 29, the first 6 shown
```

```
S44: P1, a b c 7.714 7.765 16.654, angles 100.9 96.8 90.1, from DFT
substrate  face        film plane  cells, film:substrate  area (Å²)  film's strains (%)
NdGaO3     (1 0 1)     (0 0 1)                       1:1       59.6  -0.00 -0.47
GaP        (0 0 1)     (0 0 1)                       1:4       59.2  -0.26 -0.96
Si         (0 0 1)     (0 0 1)                       1:4       59.1  -0.35 -1.04
CaF2       (0 0 1)     (0 0 1)                       1:4       58.6  -0.74 -1.44
LaAlO3     (0 1 -1 2)  (0 0 1)                       1:2       57.2  -1.97 -2.62
SrTiO3     (0 0 1)     (0 0 1)                       1:4       60.7  +1.06 +0.36
substrates that match: 9 of 29, the first 6 shown
```

```
S45: P1, a b c 7.715 7.751 16.429, angles 83.9 84.2 90.0, from DFT
substrate  face        film plane  cells, film:substrate  area (Å²)  film's strains (%)
NdGaO3     (1 0 1)     (0 0 1)                       1:1       59.6  -0.05 -0.26
GaP        (0 0 1)     (0 0 1)                       1:4       59.2  -0.30 -0.76
Si         (0 0 1)     (0 0 1)                       1:4       59.1  -0.38 -0.85
CaF2       (0 0 1)     (0 0 1)                       1:4       58.6  -0.78 -1.24
LaAlO3     (0 1 -1 2)  (0 0 1)                       1:2       57.2  -1.98 -2.46
SrTiO3     (0 0 1)     (0 0 1)                       1:4       60.7  +1.02 +0.55
substrates that match: 9 of 29, the first 6 shown
```

Those substrates' conventional cells, in Å, as relaxed in r²SCAN+rVV10:
```
NdGaO3   Pnma      5.504 7.711 5.429
GaP      F-43m     5.439 5.439 5.439
Si       Fd-3m     5.434 5.434 5.434
CaF2     Fm-3m     5.413 5.413 5.413
LaAlO3   R-3c      5.351 5.351 13.075
SrTiO3   Pm-3m     3.897 3.897 3.897
NaCl     Fm-3m     5.551 5.551 5.551
```
